# Photoelasticity: Ga2Sb5F21, polymorph S2

The nominal charges in Ga2Sb5F21 are Ga +3, Sb +3 and F -1.

The modes are from r²SCAN+rVV10, and the response to a field from r²SCAN, in our DFT code.

A strain changes the refractive indices. The photoelastic tensor p is the slope of the inverse of ε∞ against the strain.

The relaxed cell was strained in each of the six ways, in both senses, with the atoms held at their fractional places. The stress in GPa, positive in tension, and the forces in eV/Å are from r²SCAN+rVV10 on a mesh of 6×3×3 k-points. ε∞ is from r²SCAN on a mesh of 4×3×2. Shears are engineering strains, and tensors are listed as xx, yy, zz, yz, xz and xy. Our DFT code returned:

```
strain xx +1%
stress 1.6673 0.6756 0.8868 -0.0835 0.1117 -0.0442
ε∞ 2.591269 2.737610 2.779628 -0.084962 -0.044185 -0.029722
F1 -0.04703 -0.03453 -0.02988
F2 -0.14908 -0.05205 -0.07407
F3 -0.04619 0.02269 -0.02160
F4 -0.07352 -0.04213 0.01549
F5 -0.01196 -0.00735 -0.02526
F6 -0.04779 -0.02381 -0.05298
F7 -0.15142 0.01525 -0.06407
F8 0.07526 0.03897 0.00533
F9 -0.27440 0.09309 -0.04952
F10 -0.00563 -0.03164 -0.03179
F11 -0.10956 -0.08315 0.00141
F12 0.06163 -0.03230 -0.01414
F13 -0.15943 0.07119 -0.06251
F14 -0.01251 -0.00554 -0.01545
F15 -0.00799 0.04594 0.01139
F16 -0.06769 0.00531 0.07813
F17 0.08366 -0.06842 -0.06616
F18 -0.13681 0.01597 0.06634
F19 -0.00381 0.04112 -0.02412
F20 -0.08529 -0.03372 0.02958
F21 -0.00365 -0.04607 0.03461
Ga1 -0.01038 0.01951 -0.03675
Ga2 -0.02295 -0.02955 0.01798
Sb1 0.31000 -0.06251 0.09317
Sb2 0.30020 0.04359 0.01706
Sb3 0.27048 -0.00331 0.08445
Sb4 0.05142 0.14463 0.08113
Sb5 0.27442 -0.00118 0.03221

strain xx -1%
stress -1.7516 -0.7128 -0.9537 0.0864 -0.1250 0.0498
ε∞ 2.584191 2.747221 2.784242 -0.081873 -0.045024 -0.029246
F1 0.04763 0.03407 0.03147
F2 0.15396 0.05520 0.07794
F3 0.04697 -0.02332 0.02301
F4 0.07396 0.04494 -0.01532
F5 0.01120 0.00771 0.02845
F6 0.04900 0.02324 0.05399
F7 0.15964 -0.01837 0.07159
F8 -0.08027 -0.04485 -0.00977
F9 0.29640 -0.10385 0.05701
F10 0.00620 0.03150 0.03285
F11 0.11294 0.08740 -0.00134
F12 -0.06426 0.03631 0.01456
F13 0.16773 -0.07789 0.06827
F14 0.01357 0.00393 0.01548
F15 0.00905 -0.04670 -0.01427
F16 0.06839 -0.00545 -0.08141
F17 -0.08435 0.06945 0.06754
F18 0.14367 -0.01519 -0.07653
F19 0.00755 -0.04519 0.02308
F20 0.08599 0.03450 -0.03236
F21 0.00575 0.04710 -0.03699
Ga1 0.01128 -0.01809 0.03826
Ga2 0.02036 0.03355 -0.01114
Sb1 -0.33208 0.07334 -0.09912
Sb2 -0.31053 -0.04720 -0.01327
Sb3 -0.28010 0.01060 -0.09059
Sb4 -0.05491 -0.14721 -0.08344
Sb5 -0.28474 0.00048 -0.03799

strain yy +1%
stress 0.6738 1.7141 0.7618 0.0344 -0.0526 0.0614
ε∞ 2.581559 2.743088 2.776832 -0.083482 -0.045571 -0.028486
F1 -0.05533 -0.20538 -0.07652
F2 -0.03185 -0.04896 -0.03369
F3 -0.06443 0.00138 -0.03706
F4 -0.06666 -0.12405 0.03887
F5 -0.04312 -0.10968 0.00735
F6 -0.02402 -0.02986 -0.04445
F7 -0.04384 0.00166 -0.02527
F8 0.04520 0.01752 -0.03174
F9 -0.04529 0.02387 0.00676
F10 0.00291 -0.07299 -0.01445
F11 -0.09919 -0.13242 -0.00101
F12 0.01400 0.00600 0.02928
F13 -0.06895 0.06177 -0.03761
F14 -0.03144 -0.06090 -0.00305
F15 0.02125 0.08523 -0.00674
F16 -0.02148 0.02529 0.03481
F17 0.06911 -0.09906 -0.09440
F18 -0.00574 0.02015 -0.01288
F19 -0.01953 0.05637 -0.01240
F20 -0.10092 0.00772 0.02425
F21 -0.01763 -0.05873 0.00460
Ga1 0.02316 -0.10240 0.03154
Ga2 0.00257 0.09508 -0.00086
Sb1 0.13292 0.11505 -0.03320
Sb2 0.09555 0.03788 0.04553
Sb3 0.13440 0.18404 0.14504
Sb4 0.05943 0.20831 0.11405
Sb5 0.13890 0.09712 -0.01677

strain yy -1%
stress -0.7148 -1.8283 -0.8140 -0.0342 0.0527 -0.0691
ε∞ 2.593645 2.741793 2.787029 -0.083332 -0.043701 -0.030453
F1 0.06094 0.21930 0.08698
F2 0.03054 0.05072 0.03252
F3 0.06986 0.00636 0.03905
F4 0.06952 0.12843 -0.04077
F5 0.04803 0.11639 -0.00894
F6 0.02226 0.03009 0.04222
F7 0.04299 0.00010 0.02374
F8 -0.04735 -0.01939 0.03182
F9 0.04411 -0.02252 -0.00746
F10 -0.00511 0.07879 0.01134
F11 0.10607 0.13520 0.00021
F12 -0.01568 -0.00556 -0.03122
F13 0.07159 -0.06487 0.03901
F14 0.03166 0.06624 0.00902
F15 -0.02535 -0.09211 0.00938
F16 0.01976 -0.02608 -0.03365
F17 -0.07119 0.09842 0.09742
F18 0.00524 -0.02080 0.01186
F19 0.02430 -0.06000 0.00934
F20 0.11064 -0.01038 -0.02734
F21 0.02156 0.05983 -0.00344
Ga1 -0.02809 0.10621 -0.03517
Ga2 -0.00591 -0.09628 0.00896
Sb1 -0.13603 -0.12184 0.03641
Sb2 -0.09879 -0.04464 -0.04340
Sb3 -0.13939 -0.19539 -0.15795
Sb4 -0.06421 -0.21057 -0.11669
Sb5 -0.14198 -0.10566 0.01673

strain zz +1%
stress 0.8929 0.7676 1.6065 0.0470 -0.0422 0.0138
ε∞ 2.581543 2.738151 2.782445 -0.082283 -0.044456 -0.029016
F1 -0.03175 -0.05681 -0.05849
F2 -0.11022 -0.05090 -0.13529
F3 -0.01784 0.02032 -0.02926
F4 -0.07365 -0.05822 0.07501
F5 -0.03744 -0.06235 0.02030
F6 -0.05518 -0.02624 -0.16372
F7 -0.07129 0.00275 -0.07086
F8 0.01688 -0.02306 -0.06237
F9 -0.04569 0.01811 -0.03100
F10 -0.03844 -0.02045 -0.07382
F11 -0.02897 -0.02723 0.00384
F12 0.01557 -0.00793 0.01375
F13 -0.05433 0.03977 -0.05109
F14 -0.02508 -0.04534 0.01998
F15 -0.04058 0.01356 0.03287
F16 -0.06550 -0.00054 0.14688
F17 0.08048 -0.09969 -0.12749
F18 -0.12246 0.02556 0.09866
F19 -0.00762 0.02859 -0.04553
F20 -0.03549 -0.02580 0.02560
F21 0.01800 -0.03537 0.07355
Ga1 0.02393 0.06071 -0.06125
Ga2 0.01941 -0.02479 0.03038
Sb1 0.14431 0.07376 -0.02007
Sb2 0.24232 0.04080 0.02218
Sb3 0.11592 0.05459 0.09240
Sb4 -0.00722 0.09925 0.25208
Sb5 0.19193 0.08699 0.02276

strain zz -1%
stress -0.9474 -0.8080 -1.7119 -0.0563 0.0439 -0.0150
ε∞ 2.593680 2.746661 2.781293 -0.084555 -0.044775 -0.029941
F1 0.03180 0.05767 0.06091
F2 0.11362 0.05405 0.13923
F3 0.01780 -0.02058 0.02989
F4 0.07486 0.06104 -0.07349
F5 0.03551 0.06404 -0.01318
F6 0.06377 0.02643 0.17579
F7 0.07202 -0.00179 0.07106
F8 -0.01489 0.02567 0.06758
F9 0.04456 -0.01748 0.03142
F10 0.04478 0.01868 0.07962
F11 0.02862 0.02631 -0.00060
F12 -0.01340 0.00645 -0.01808
F13 0.05487 -0.04135 0.05129
F14 0.02765 0.04449 -0.02760
F15 0.04387 -0.01302 -0.03560
F16 0.07307 -0.00032 -0.15856
F17 -0.08389 0.10307 0.12915
F18 0.12940 -0.02805 -0.10338
F19 0.00501 -0.02777 0.05060
F20 0.03574 0.02678 -0.02745
F21 -0.02265 0.03333 -0.08241
Ga1 -0.02843 -0.06302 0.06396
Ga2 -0.02475 0.02821 -0.02705
Sb1 -0.14940 -0.07434 0.02368
Sb2 -0.25127 -0.04343 -0.02139
Sb3 -0.11639 -0.05317 -0.10086
Sb4 0.00513 -0.10065 -0.26238
Sb5 -0.19704 -0.09124 -0.02219

strain yz +2%
stress -0.1939 0.0363 0.0630 1.2535 -0.0152 -0.0574
ε∞ 2.587901 2.742109 2.784412 -0.075389 -0.043530 -0.029793
F1 -0.03431 -0.15846 -0.12251
F2 -0.05599 -0.08948 -0.08079
F3 0.04575 -0.06300 0.06659
F4 0.08239 0.11064 -0.09516
F5 0.04223 0.06978 -0.08269
F6 -0.02119 -0.03798 -0.02866
F7 0.07346 -0.02434 0.04644
F8 0.03331 -0.05189 -0.04160
F9 0.03824 0.00511 0.04576
F10 0.03504 0.01928 0.04164
F11 0.04041 0.04434 -0.03716
F12 -0.00776 0.04866 0.01898
F13 0.10674 -0.07366 0.08917
F14 -0.02826 -0.06725 -0.04020
F15 0.01097 -0.04925 0.02151
F16 -0.01631 0.05475 0.00604
F17 0.13754 -0.18601 -0.21441
F18 0.01190 0.00238 0.04408
F19 -0.02531 0.00409 0.04196
F20 0.07354 0.06638 -0.05941
F21 -0.01946 -0.02966 -0.02737
Ga1 -0.05808 0.05443 0.04466
Ga2 -0.04093 -0.02585 -0.04719
Sb1 -0.02062 -0.02639 0.04234
Sb2 0.01067 0.03156 0.06264
Sb3 -0.08920 0.24367 0.07150
Sb4 -0.22514 0.15437 0.16567
Sb5 -0.09962 -0.02620 0.06815

strain yz -2%
stress 0.1454 -0.1011 -0.1436 -1.2766 0.0222 0.0522
ε∞ 2.587635 2.743342 2.779880 -0.091441 -0.045804 -0.029040
F1 0.04343 0.17749 0.13400
F2 0.05961 0.08944 0.08295
F3 -0.04292 0.05918 -0.06391
F4 -0.07590 -0.10207 0.08696
F5 -0.03854 -0.05868 0.08107
F6 0.02027 0.03769 0.02929
F7 -0.07492 0.02700 -0.04632
F8 -0.03272 0.05927 0.05000
F9 -0.03872 -0.00606 -0.04619
F10 -0.03623 -0.01627 -0.04167
F11 -0.04094 -0.04455 0.03706
F12 0.01260 -0.05081 -0.02838
F13 -0.10119 0.07123 -0.08589
F14 0.03463 0.08224 0.04433
F15 -0.01407 0.04381 -0.02001
F16 0.01399 -0.05592 -0.00697
F17 -0.15236 0.19923 0.22685
F18 -0.01120 -0.00404 -0.04153
F19 0.03060 -0.00649 -0.04278
F20 -0.06978 -0.06260 0.05558
F21 0.02443 0.03012 0.02867
Ga1 0.05600 -0.05127 -0.04678
Ga2 0.03976 0.02378 0.05457
Sb1 0.00748 0.01108 -0.04761
Sb2 -0.01290 -0.02941 -0.05998
Sb3 0.07652 -0.25810 -0.08421
Sb4 0.24147 -0.17068 -0.18423
Sb5 0.08159 0.00543 -0.06489

strain xz +2%
stress 0.1835 -0.1315 -0.1465 -0.0191 1.6875 -0.1301
ε∞ 2.588705 2.740632 2.780510 -0.084030 -0.032254 -0.031368
F1 -0.07104 -0.04659 -0.07265
F2 -0.17803 -0.07800 -0.20146
F3 -0.04092 -0.01106 -0.01533
F4 0.07992 0.08891 -0.09958
F5 0.00845 0.03477 0.01637
F6 -0.10140 -0.04107 -0.14178
F7 -0.17028 0.02667 -0.13767
F8 0.03178 0.03048 0.02468
F9 -0.11526 0.01747 -0.09940
F10 -0.08006 -0.00421 -0.11509
F11 0.03706 0.05421 -0.02274
F12 -0.02698 -0.00047 0.00932
F13 -0.14601 0.08107 -0.11047
F14 0.01177 0.04345 0.05179
F15 0.08254 -0.00150 -0.08607
F16 0.15296 -0.02232 -0.18257
F17 -0.13858 0.14172 0.16878
F18 0.20709 -0.03403 -0.17088
F19 -0.02986 -0.04871 0.05442
F20 0.04550 0.01955 -0.04454
F21 0.06482 -0.04285 0.09061
Ga1 -0.10327 0.02048 0.05703
Ga2 0.05062 0.03764 0.00631
Sb1 0.10724 -0.01791 0.14281
Sb2 0.00676 0.09602 0.38863
Sb3 0.11292 -0.01923 0.21799
Sb4 0.17837 -0.17076 -0.03586
Sb5 0.02388 -0.15373 0.30734

strain xz -2%
stress -0.2897 0.0791 0.0257 0.0182 -1.6978 0.1312
ε∞ 2.586859 2.744346 2.783552 -0.082935 -0.056954 -0.027639
F1 0.07364 0.04890 0.07570
F2 0.20150 0.08931 0.21954
F3 0.04279 0.00993 0.01666
F4 -0.07464 -0.08012 0.09619
F5 -0.01297 -0.03315 -0.00815
F6 0.11153 0.04241 0.15684
F7 0.18972 -0.02985 0.14806
F8 -0.03566 -0.03066 -0.02548
F9 0.11873 -0.01904 0.09849
F10 0.09039 0.00271 0.12985
F11 -0.03664 -0.05484 0.02599
F12 0.02410 0.00006 -0.01152
F13 0.15977 -0.09039 0.11442
F14 -0.01070 -0.04452 -0.05405
F15 -0.07151 0.00171 0.07561
F16 -0.13985 0.02232 0.16414
F17 0.13072 -0.13236 -0.15856
F18 -0.17998 0.03334 0.14937
F19 0.02617 0.04642 -0.04644
F20 -0.04235 -0.01710 0.04182
F21 -0.07104 0.04283 -0.10431
Ga1 0.09693 -0.02843 -0.04996
Ga2 -0.05206 -0.02796 -0.00289
Sb1 -0.10926 0.01390 -0.13863
Sb2 -0.05402 -0.10873 -0.38899
Sb3 -0.13951 0.02186 -0.22396
Sb4 -0.18033 0.16778 0.01018
Sb5 -0.05547 0.15369 -0.30998

strain xy +2%
stress -0.1285 0.0914 -0.0035 -0.0564 -0.1317 1.1859
ε∞ 2.587312 2.744811 2.784697 -0.083887 -0.046050 -0.019895
F1 -0.07085 -0.08469 -0.03683
F2 -0.09033 -0.08355 -0.06218
F3 0.04445 -0.01144 0.01852
F4 -0.10071 -0.15068 0.06643
F5 -0.05012 -0.06079 0.00082
F6 -0.02003 0.01560 -0.02593
F7 0.08479 -0.07446 0.04090
F8 0.08013 0.08203 0.01979
F9 0.20831 -0.12125 0.01713
F10 -0.01769 0.03957 0.04702
F11 -0.16172 -0.17672 0.01668
F12 -0.06275 0.05860 -0.01315
F13 0.18715 -0.14024 0.10247
F14 -0.00260 -0.00174 0.01646
F15 0.04850 0.07395 0.00251
F16 0.00810 -0.01264 -0.02110
F17 -0.13547 0.15076 0.14488
F18 0.00483 -0.03401 -0.01210
F19 0.08180 -0.04885 -0.01828
F20 -0.02018 -0.08994 0.03572
F21 -0.06319 -0.04610 -0.00549
Ga1 0.02270 -0.02879 -0.05248
Ga2 -0.09000 -0.09022 -0.02034
Sb1 -0.10117 0.22285 0.00271
Sb2 0.07325 0.10266 0.08000
Sb3 -0.05538 0.21887 -0.05569
Sb4 0.23125 0.05702 -0.22645
Sb5 -0.03308 0.23420 -0.06204

strain xy -2%
stress 0.0590 -0.1695 -0.0611 0.0534 0.1294 -1.1932
ε∞ 2.588316 2.740259 2.779385 -0.082939 -0.043206 -0.039039
F1 0.07318 0.09342 0.04151
F2 0.09363 0.08258 0.06678
F3 -0.03985 0.00628 -0.01516
F4 0.11057 0.16179 -0.07799
F5 0.05179 0.06737 -0.00146
F6 0.02062 -0.01244 0.02622
F7 -0.08210 0.07526 -0.04062
F8 -0.09260 -0.08896 -0.02355
F9 -0.19611 0.11857 -0.01583
F10 0.01316 -0.03332 -0.04867
F11 0.18214 0.19828 -0.01963
F12 0.05563 -0.05041 0.01239
F13 -0.17265 0.13397 -0.09279
F14 0.00266 0.00286 -0.01613
F15 -0.05531 -0.08364 -0.00031
F16 -0.00993 0.00929 0.02081
F17 0.12747 -0.14228 -0.13522
F18 -0.00418 0.03322 0.01257
F19 -0.07322 0.04190 0.01362
F20 0.02858 0.09162 -0.03823
F21 0.07118 0.05195 0.00893
Ga1 -0.01738 0.03173 0.05281
Ga2 0.09030 0.08903 0.02330
Sb1 0.08642 -0.23204 -0.00291
Sb2 -0.07985 -0.09697 -0.08459
Sb3 0.04040 -0.22130 0.03865
Sb4 -0.24302 -0.08458 0.21800
Sb5 0.01843 -0.24319 0.07749
```

For the strain xx, ε∞ xx has the slope (2.591269 − 2.584191)/0.02 = 0.3539. The slope of the inverse is −ε∞⁻¹ (slope) ε∞⁻¹. Here and for the indices, ε∞ is the unstrained one of the permittivity's run, from a mesh of 4×3×2, whose xx, yy, zz, yz, xz and xy are 2.5892, 2.7438, 2.7838, -0.0834, -0.0447, -0.0293. With the light's pairs xx, yy, zz, yz, xz and xy as rows and the strains as columns, and averaged over the symmetry, p with the atoms held is:

```
-0.053   0.090   0.090  -0.001  -0.010   0.002
 0.065  -0.009   0.056   0.001   0.013  -0.016
 0.031   0.066  -0.008  -0.018   0.007  -0.017
 0.023   0.003  -0.014  -0.053   0.003   0.001
-0.006   0.015  -0.001  -0.009  -0.085   0.008
 0.004  -0.013  -0.005   0.001   0.011  -0.067
```

The strain's forces shift the atoms by the inverse of the force constants times those forces, and the Raman tensors turn the shifts into a further change of ε∞, 4π/V times their product. That adds:

```
 0.298   0.186   0.256  -0.028   0.031  -0.007
 0.159   0.280   0.187   0.011  -0.033   0.055
 0.208   0.156   0.284  -0.011   0.012  -0.008
-0.030   0.004  -0.006   0.047  -0.004  -0.004
 0.020   0.007   0.008   0.003   0.134  -0.053
 0.004   0.081  -0.003   0.000  -0.022   0.075
```

So the whole tensor is:

```
 0.245   0.276   0.346  -0.029   0.022  -0.005
 0.224   0.271   0.242   0.012  -0.021   0.038
 0.239   0.222   0.275  -0.029   0.019  -0.025
-0.007   0.006  -0.020  -0.006  -0.001  -0.003
 0.015   0.022   0.007  -0.005   0.049  -0.045
 0.007   0.068  -0.009   0.001  -0.011   0.008
```

The strain xz was repeated from a mesh of 6×3×3, which returned these values of ε∞ for its two senses:

```
2.589709 2.740812 2.781335 -0.083866 -0.032053 -0.031141
2.587683 2.744509 2.784315 -0.082842 -0.057109 -0.027550
```

Its largest entry is p₁₃ = 0.346. The tests of the frequencies move the ions' part by up to 0.0007, and the Raman tensors' error by up to 0.0080. That repeat moves its column by up to 0.0013. In quadrature, and rounded up, that is ±0.009. The cutoff and the size of the strains weren't tested.

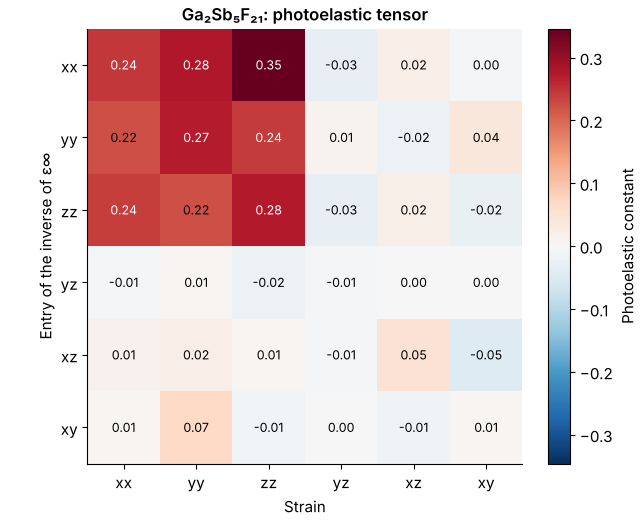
The photoelastic constants of polymorph S2 of Ga2Sb5F21, with the atoms free: the change of each entry of the inverse of ε∞ for each strain.

The same stresses and forces give the elastic constants in GPa, with the atoms free:

```
49.4  17.0  24.1  -2.8   4.6  -0.5
17.0  59.8  22.0   1.2  -0.1  -9.0
24.1  22.0  36.7  -7.4  -8.2   3.6
-2.8   1.2  -7.4  25.5   2.3  -1.0
 4.6  -0.1  -8.2   2.3  22.9  -3.1
-0.5  -9.0   3.6  -1.0  -3.1   8.6
```

Their inverse gives the strains for a pressure of 1 GPa as -0.7918, -0.7495, -1.9680, -0.5860, -0.5276, -0.2535%. Through p, ε∞ then changes by 0.07193, 0.06516 and 0.06870 along x, y and z, and over 2n that is 0.02235, 0.01967 and 0.02059 in the index for each GPa.

Sound bends light in proportion to n⁶p²/ρv³. The density ρ is 4800 kg/m³, and the speed v of a compression along each axis, taken as √(C/ρ) with that axis's own constant, is 3209, 3531 and 2764 m/s. With the light's polarisation as rows and the sound's direction as columns, the figures in 10⁻¹⁵ s³/kg are:

```
 6.56   6.26  20.51
 6.53   7.18  11.94
 7.75   5.05  16.14
```

That leaves out the coupling to shear waves along an axis of low symmetry.

The error bars are numerical, and rounded up. They leave out the functional's own error, which is usually the larger, and all effects of temperature.

```
Our DFT code, r²SCAN+rVV10, the stress and forces of a strained cell: 28 atoms (P1 at rest), 6×3×3 k-points, 500 eV, 10 s (median of 12 runs) on one NVIDIA GB200 GPU
Our DFT code, r²SCAN, ε∞ of a strained cell: 28 atoms (P1 at rest), 4×3×2 k-points, 500 eV, 28 s (median of 12 runs) on one NVIDIA GB200 GPU
Our DFT code, r²SCAN, ε∞ of a strained cell, from a finer mesh: 28 atoms (P1 at rest), 6×3×3 k-points, 500 eV, 46 s (median of 2 runs) on one NVIDIA GB200 GPU
```
